# The orderings of Ca2Mn2Al6Fe5HgO20 on framework F1

The nominal charges in Ca2Mn2Al6Fe5HgO20 are Ca +2, Mn +3, Al +3, Fe +2, Hg +2 and O -2. This lists ways in which its elements can be arranged on one framework, each relaxed, atoms and cell together. These energies come from a learned interatomic potential, not from DFT, and are for static structures at zero pressure.

Framework F1 was taken from state S1. In its cell of 36 atoms, Al, Ca, Mn, Fe and Hg share sites, which gives 60540480 arrangements. With the shared sites taken as alike it has space group P1, and 1 symmetry operations map the cell on itself. 2311 distinct ones were relaxed. A lattice cluster expansion proposed most of them, by importance sampling, but every energy is the potential's own. In 946 the atoms left the framework as they relaxed.

The mean cell, in Å and degrees: a 5.910, b 5.935, c 14.003, α 100.4, β 88.6, γ 120.2
Its other atoms, in fractional coordinates:
O 0.923 0.803 0.846
O 0.421 0.331 0.842
O 0.308 0.559 0.326
O 0.783 0.562 0.334
O 0.177 0.831 0.494
O 0.921 0.355 0.841
O 0.540 0.555 0.683
O 0.823 0.362 0.167
O 0.288 0.039 0.332
O 0.651 0.304 0.494
O 0.392 0.816 0.853
O 0.069 0.084 0.682
O 0.996 0.204 0.005
O 0.461 0.826 0.073
O 0.666 0.809 0.492
O 0.539 0.097 0.681
O 0.047 0.579 0.685
O 0.975 0.899 0.128
O 0.783 0.032 0.334
O 0.178 0.296 0.495
The shared sites:
1 0.803 0.060 0.101
2 0.236 0.954 0.770
3 0.977 0.930 0.412
4 0.014 0.503 0.544
5 0.270 0.921 0.183
6 0.734 0.456 0.765
7 0.484 0.434 0.412
8 0.359 0.191 0.588
9 0.415 0.408 0.991
10 0.764 0.021 0.887
11 0.470 0.912 0.407
12 0.703 0.889 0.635
13 0.660 0.601 0.205
14 0.094 0.718 0.960
15 0.950 0.361 0.297
16 0.232 0.454 0.766

Each line gives the elements on the shared sites in that order, the space group before relaxing if it isn't P1, the number of arrangements that symmetry makes the same as this one, the relaxed volume in Å³/atom, and the energy in meV per atom above the lowest state of Ca2Mn2Al6Fe5HgO20 that the search found. These are the 100 lowest of the 2311, in no order.

Al Fe Fe Mn Fe Al Fe Fe Ca Al Al Mn Ca Hg Al Al, ×1, 11.44, +3.8, left the framework
Al Al Fe Mn Fe Fe Al Al Hg Al Fe Mn Ca Ca Al Fe, ×1, 11.49, +4.4
Al Fe Al Mn Fe Fe Fe Al Hg Al Al Mn Ca Ca Al Fe, ×1, 11.48, +2.2
Al Fe Al Mn Fe Fe Fe Al Hg Al Fe Mn Ca Ca Al Al, ×1, 11.47, +0.1
Al Fe Al Mn Fe Al Fe Al Hg Al Fe Mn Ca Ca Al Fe, ×1, 11.46, +0.5
Al Al Fe Mn Fe Al Al Fe Hg Al Fe Mn Ca Ca Fe Al, ×1, 11.39, +6.1
Al Fe Fe Mn Fe Al Al Fe Hg Al Fe Mn Ca Ca Al Al, ×1, 11.41, +0.8
Al Al Al Mn Fe Fe Fe Fe Hg Al Al Mn Ca Ca Al Fe, ×1, 11.46, +6.1
Al Fe Fe Mn Mn Al Al Al Hg Al Fe Fe Ca Ca Al Fe, ×1, 11.41, +5.5
Al Fe Fe Mn Mn Fe Al Al Hg Al Fe Fe Ca Ca Al Al, ×1, 11.41, +5.5
Al Fe Fe Mn Fe Al Al Al Hg Fe Fe Mn Ca Ca Al Al, ×1, 11.45, +4.7
Al Al Fe Mn Fe Fe Fe Al Ca Al Al Mn Ca Hg Al Fe, ×1, 11.50, +3.7, left the framework
Fe Fe Al Mn Fe Al Al Al Ca Fe Al Mn Ca Hg Al Fe, ×1, 11.40, +6.5, left the framework
Al Fe Fe Mn Fe Al Al Al Hg Al Al Mn Ca Ca Fe Fe, ×1, 11.45, +5.8
Al Al Al Mn Fe Fe Fe Al Hg Al Fe Mn Ca Ca Fe Al, ×1, 11.46, +6.0
Al Fe Fe Mn Fe Fe Al Al Hg Al Al Mn Ca Ca Fe Al, ×1, 11.48, +5.9
Fe Fe Fe Mn Fe Al Al Al Hg Al Fe Mn Ca Ca Al Al, ×1, 11.42, +5.7
Al Fe Fe Mn Fe Al Al Al Hg Al Fe Mn Ca Ca Fe Al, ×1, 11.43, +3.3
Al Al Fe Mn Fe Fe Fe Al Ca Al Fe Mn Ca Hg Al Al, ×1, 11.47, +2.5, left the framework
Al Al Fe Mn Fe Al Fe Al Ca Al Fe Mn Ca Hg Al Fe, ×1, 11.47, +2.6, left the framework
Al Fe Fe Mn Fe Fe Al Al Hg Fe Al Mn Ca Ca Al Al, ×1, 11.50, +4.9
Al Fe Fe Mn Fe Al Al Al Hg Fe Al Mn Ca Ca Al Fe, ×1, 11.45, +5.2
Al Fe Fe Mn Mn Fe Al Al Hg Al Al Fe Ca Ca Al Fe, ×1, 11.42, +6.3
Al Fe Al Mn Fe Al Al Fe Ca Al Fe Mn Ca Hg Fe Al, ×1, 11.41, +5.8, left the framework
Al Al Al Mn Fe Al Fe Fe Hg Al Fe Mn Ca Ca Al Fe, ×1, 11.43, +4.2
Al Fe Fe Mn Fe Fe Al Fe Hg Al Al Mn Ca Ca Al Al, ×1, 11.44, +3.1
Al Fe Fe Mn Fe Al Al Fe Hg Al Al Mn Ca Ca Al Fe, ×1, 11.43, +2.5
Al Al Al Mn Fe Fe Fe Fe Hg Al Fe Mn Ca Ca Al Al, ×1, 11.44, +3.4
Al Fe Fe Mn Mn Fe Fe Al Hg Al Al Fe Ca Ca Al Al, ×1, 11.42, +6.4
Al Fe Fe Mn Fe Al Fe Fe Hg Al Al Mn Ca Ca Al Al, ×1, 11.44, +3.8
Al Al Al Mn Fe Fe Al Fe Hg Al Fe Mn Ca Ca Al Fe, ×1, 11.45, +5.7
Al Fe Fe Mn Mn Al Fe Al Hg Al Fe Fe Ca Ca Al Al, ×1, 11.40, +5.9
Al Fe Al Mn Fe Fe Fe Al Ca Al Fe Mn Ca Hg Al Al, ×1, 11.47, +0.1, left the framework
Al Fe Al Mn Fe Al Fe Al Ca Al Fe Mn Ca Hg Al Fe, ×1, 11.46, +0.5, left the framework
Al Fe Fe Mn Fe Al Fe Al Hg Al Al Mn Ca Ca Fe Al, ×1, 11.46, +5.5
Fe Fe Al Mn Fe Fe Al Al Hg Fe Al Mn Ca Ca Al Al, ×1, 11.47, +6.6
Al Fe Fe Mn Fe Al Al Al Ca Al Al Mn Ca Hg Fe Fe, ×1, 11.45, +5.8, left the framework
Al Fe Al Mn Mn Fe Al Fe Hg Al Fe Fe Ca Ca Al Al, ×1, 11.37, +6.0
Al Fe Al Mn Fe Fe Al Al Hg Al Fe Mn Ca Ca Al Fe, ×1, 11.47, +1.2
Al Al Fe Mn Fe Fe Fe Al Hg Al Al Mn Ca Ca Al Fe, ×1, 11.49, +3.7
Al Fe Fe Mn Fe Al Al Al Ca Fe Fe Mn Ca Hg Al Al, ×1, 11.47, +4.7, left the framework
Al Fe Al Mn Fe Al Al Fe Hg Fe Fe Mn Ca Ca Al Al, ×1, 11.42, +6.0
Al Fe Fe Mn Fe Al Al Fe Ca Al Fe Mn Ca Hg Al Al, ×1, 11.41, +0.8, left the framework
Al Fe Al Mn Fe Al Al Fe Hg Al Fe Mn Ca Ca Fe Al, ×1, 11.41, +5.8
Al Al Fe Mn Fe Fe Fe Al Hg Al Fe Mn Ca Ca Al Al, ×1, 11.47, +2.5
Al Al Fe Mn Fe Al Fe Al Hg Al Fe Mn Ca Ca Al Fe, ×1, 11.47, +2.6
Al Fe Fe Mn Fe Al Al Al Ca Al Fe Mn Ca Hg Fe Al, ×1, 11.43, +3.2, left the framework
Fe Fe Fe Mn Fe Al Al Al Ca Al Fe Mn Ca Hg Al Al, ×1, 11.42, +5.7, left the framework
Al Fe Fe Mn Fe Fe Al Al Hg Al Fe Mn Ca Ca Al Al, ×1, 11.46, +0.3
Al Fe Fe Mn Fe Al Al Al Hg Al Fe Mn Ca Ca Al Fe, ×1, 11.46, +0.3
Al Fe Fe Mn Mn Al Al Fe Hg Al Fe Fe Ca Ca Al Al, ×1, 11.36, +5.8
Al Al Fe Mn Fe Fe Fe Fe Ca Al Al Mn Ca Hg Al Al, ×1, 11.45, +6.5, left the framework
Al Fe Fe Mn Hg Al Fe Al Fe Al Fe Mn Ca Ca Al Al, ×1, 11.48, +2.5
Al Al Al Mn Fe Al Fe Fe Hg Al Fe Mn Ca Ca Fe Al, ×1, 11.40, +6.3
Al Al Fe Mn Fe Al Fe Fe Ca Al Fe Mn Ca Hg Al Al, ×1, 11.41, +2.7, left the framework
Al Fe Fe Mn Mn Al Al Fe Hg Al Al Fe Ca Ca Al Fe, ×1, 11.37, +6.0
Al Fe Fe Mn Mn Fe Al Fe Hg Al Al Fe Ca Ca Al Al, ×1, 11.37, +6.6
Fe Fe Al Mn Fe Fe Al Al Ca Al Fe Mn Ca Hg Al Al, ×1, 11.44, +6.4, left the framework
Al Al Al Mn Fe Fe Fe Al Hg Al Fe Mn Ca Ca Al Fe, ×1, 11.49, +3.7
Al Fe Fe Mn Fe Fe Al Al Hg Al Al Mn Ca Ca Al Fe, ×1, 11.48, +2.5
Al Fe Al Mn Fe Al Fe Al Hg Fe Al Mn Ca Ca Al Fe, ×1, 11.46, +5.3
Al Fe Fe Mn Fe Al Fe Al Ca Al Al Mn Ca Hg Al Fe, ×1, 11.48, +2.5, left the framework
Al Fe Fe Mn Fe Fe Fe Al Ca Al Al Mn Ca Hg Al Al, ×1, 11.47, +0.6, left the framework
Al Fe Al Mn Fe Al Fe Al Hg Al Fe Mn Ca Ca Fe Al, ×1, 11.44, +3.7
Fe Fe Al Mn Fe Al Fe Al Hg Al Fe Mn Ca Ca Al Al, ×1, 11.43, +6.4
Al Fe Al Mn Fe Fe Fe Fe Hg Al Al Mn Ca Ca Al Al, ×1, 11.45, +3.1
Al Al Fe Mn Fe Al Al Fe Hg Al Fe Mn Ca Ca Al Fe, ×1, 11.43, +4.2
Al Al Fe Mn Fe Fe Al Fe Hg Al Fe Mn Ca Ca Al Al, ×1, 11.43, +4.1
Al Fe Al Mn Fe Al Fe Fe Hg Al Al Mn Ca Ca Al Fe, ×1, 11.44, +3.0
Al Fe Fe Fe Mn Al Fe Al Hg Al Fe Mn Ca Ca Al Al, ×1, 11.40, +5.6
Al Fe Al Mn Fe Al Fe Fe Hg Al Fe Mn Ca Ca Al Al, ×1, 11.42, +1.3
Al Al Fe Mn Fe Fe Al Al Hg Al Fe Mn Ca Ca Fe Al, ×1, 11.45, +6.4
Al Fe Al Mn Fe Fe Fe Al Hg Al Al Mn Ca Ca Fe Al, ×1, 11.48, +6.0
Al Al Fe Mn Fe Al Al Al Hg Al Fe Mn Ca Ca Fe Fe, ×1, 11.44, +6.6
Al Fe Fe Mn Fe Al Fe Al Ca Al Fe Mn Ca Hg Al Al, ×1, 11.45, -0.2, left the framework
Al Fe Al Mn Fe Al Fe Al Hg Fe Fe Mn Ca Ca Al Al, ×1, 11.46, +4.8
Al Fe Al Mn Mn Fe Al Al Hg Al Fe Fe Ca Ca Al Fe, ×1, 11.42, +6.3
Al Al Fe Mn Fe Fe Fe Fe Hg Al Al Mn Ca Ca Al Al, ×1, 11.46, +6.4
Al Fe Al Mn Fe Al Al Fe Hg Al Fe Mn Ca Ca Al Fe, ×1, 11.42, +1.8
Al Fe Al Mn Fe Fe Al Fe Hg Al Fe Mn Ca Ca Al Al, ×1, 11.43, +1.3
Al Al Fe Mn Fe Al Fe Fe Hg Al Al Mn Ca Ca Al Fe, ×1, 11.44, +3.4
Al Al Fe Mn Fe Al Fe Al Hg Al Fe Mn Ca Ca Fe Al, ×1, 11.41, +3.4
Fe Fe Al Mn Fe Fe Al Al Hg Al Al Mn Ca Ca Al Fe, ×1, 11.44, +6.5
Al Fe Al Mn Fe Al Al Al Hg Fe Fe Mn Ca Ca Al Fe, ×1, 11.44, +4.2
Al Fe Al Mn Fe Fe Al Al Hg Fe Fe Mn Ca Ca Al Al, ×1, 11.47, +3.5
Al Fe Fe Mn Fe Fe Al Al Ca Al Fe Mn Ca Hg Al Al, ×1, 11.46, +0.3, left the framework
Al Fe Fe Mn Fe Al Al Al Ca Al Fe Mn Ca Hg Al Fe, ×1, 11.46, +0.3, left the framework
Al Al Al Mn Fe Fe Fe Al Ca Al Fe Mn Ca Hg Al Fe, ×1, 11.49, +3.7, left the framework
Fe Fe Al Mn Fe Al Al Al Hg Al Fe Mn Ca Ca Al Fe, ×1, 11.43, +6.6
Fe Fe Al Mn Fe Fe Al Al Hg Al Fe Mn Ca Ca Al Al, ×1, 11.44, +6.4
Al Fe Al Mn Fe Fe Al Al Hg Al Fe Mn Ca Ca Fe Al, ×1, 11.46, +4.7
Al Fe Al Mn Fe Al Al Al Hg Al Fe Mn Ca Ca Fe Fe, ×1, 11.44, +5.2
Al Fe Al Mn Fe Fe Al Fe Hg Al Al Mn Ca Ca Al Fe, ×1, 11.40, +2.4
Al Al Fe Mn Fe Al Fe Fe Hg Al Fe Mn Ca Ca Al Al, ×1, 11.41, +2.7
Al Al Fe Mn Fe Al Al Fe Ca Al Fe Mn Ca Hg Al Fe, ×1, 11.43, +4.2, left the framework
Al Fe Fe Mn Fe Al Fe Al Hg Al Al Mn Ca Ca Al Fe, ×1, 11.48, +2.5
Al Fe Fe Mn Fe Fe Fe Al Hg Al Al Mn Ca Ca Al Al, ×1, 11.49, +3.0
Al Fe Al Mn Fe Al Fe Al Ca Fe Fe Mn Ca Hg Al Al, ×1, 11.47, +4.8, left the framework
Al Fe Fe Mn Fe Al Fe Al Hg Al Fe Mn Ca Ca Al Al, ×1, 11.45, -0.2
Al Fe Al Mn Fe Al Fe Fe Ca Al Fe Mn Ca Hg Al Al, ×1, 11.42, +1.3, left the framework

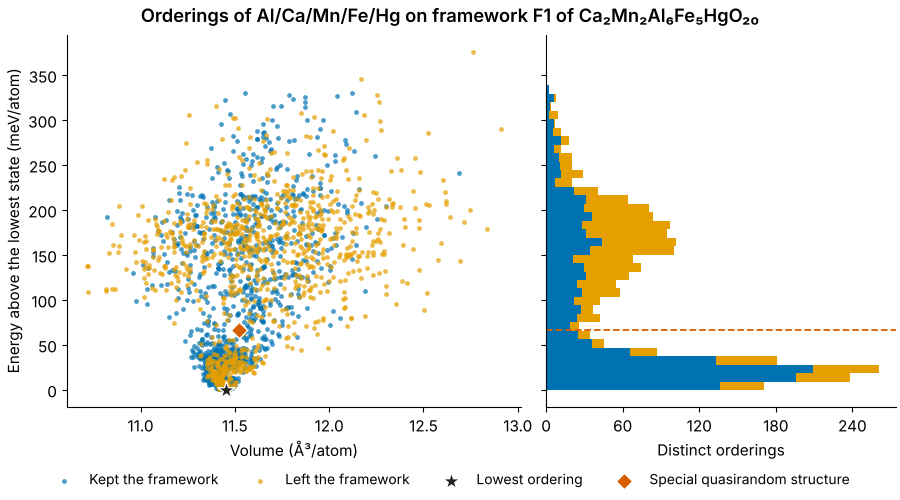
A sample of 2,311 orderings of Al/Ca/Mn/Fe/Hg in the 36-atom cell of framework F1, weighted towards low energies, lies from -0.2 to +376.2 meV/atom once relaxed. The special quasirandom structure lies at +66.5. In 946 the atoms left the framework.
